# Isotope shifts of the vibrations: Co12PbO19, polymorph S2

The nominal charges in Co12PbO19 are Co +3, Pb +2 and O -2.

The modes are from r²SCAN+rVV10 with a Hubbard U of 6.18 eV on Co, in our DFT code. The log of the vibrations tells of the spins and the U. Every Co has 2 μB or more here, as in the lowest state with the U, but in the lowest that the magnetic calculations found in HSE06 only three of the twelve do, so these values may be of a state that only the U favours.

Changing an isotope changes the masses and leaves the force constants alone, so the shifts show which atoms each line belongs to. The dynamical matrix was built again from the force constants that were calculated for the vibrations at Γ, with each of the elements below in turn given another mass, and modes were paired by the overlap of their eigenvectors. A star marks a pair whose squared overlap is under 0.7, where the new mass mixes neighbouring modes and the shift means little. The masses are physical constants.

| Element | Usual mass (amu) | Substituted mass (amu) |
| --- | --- | --- |
| O | 15.999 | 17.999 |

| cm⁻¹ | Symmetry | O's share (%), and shift with ¹⁸O (cm⁻¹) |
| --- | --- | --- |
| 58.6 | A | 21, -0.76 |
| 64.9 | A | 24, -0.94 |
| 83.5 | A | 24, -1.23 |
| 91.1 | A | 22, -1.24 |
| 99.7 | A | 17, -1.01 |
| 121.5 | A | 27, -2.01 |
| 140.5 | A | 18, -1.59 |
| 142.8 | A | 29, -2.72 |
| 147.6 | A | 19, -1.77 |
| 150.6 | A | 19, -1.75 |
| 153.2 | A | 21, -1.95 |
| 157.4 | A | 19, -1.92 |
| 166.0 | A | 15, -1.67 |
| 167.8 | A | 25, -2.73 |
| 172.0 | A | 24, -2.58 |
| 173.6 | A | 21, -2.35 |
| 178.2 | A | 19, -2.17 |
| 181.5 | A | 29, -3.02 |
| 184.2 | A | 27, -3.27 |
| 185.4 | A | 21, -2.17 |
| 192.9 | A | 19, -2.29 |
| 201.0 | A | 27, -3.49 |
| 205.1 | A | 23, -2.90 |
| 212.5 | A | 25, -3.25 |
| 216.3 | A | 33, -3.99 |
| 224.6 | A | 28, -4.20 |
| 228.4 | A | 29, -4.26 |
| 237.5 | A | 57, -7.97 |
| 238.4 | A | 58, -7.32 |
| 245.1 | A | 50, -6.96 |
| 255.4 | A | 47, -9.43* |
| 259.1 | A | 36, -4.13* |
| 265.8 | A | 54, -7.18 |
| 272.1 | A | 52, -8.80 |
| 279.6 | A | 63, -9.87 |
| 288.3 | A | 74, -12.63 |
| 293.9 | A | 66, -11.07 |
| 297.5 | A | 62, -11.71 |
| 300.3 | A | 22, -5.73* |
| 304.6 | A | 50, -6.44* |
| 310.3 | A | 70, -13.53 |
| 314.1 | A | 49, -7.19 |
| 327.9 | A | 26, -6.80 |
| 337.1 | A | 75, -15.16 |
| 339.6 | A | 38, -7.67* |
| 343.0 | A | 73, -15.91* |
| 351.9 | A | 87, -17.48 |
| 353.0 | A | 86, -16.23* |
| 356.0 | A | 54, -10.06* |
| 358.3 | A | 76, -15.40 |
| 368.3 | A | 88, -18.31 |
| 373.6 | A | 44, -10.56 |
| 382.0 | A | 57, -11.92* |
| 384.1 | A | 84, -19.22 |
| 392.0 | A | 75, -13.69* |
| 395.0 | A | 92, -21.10 |
| 403.2 | A | 79, -16.81 |
| 410.7 | A | 88, -20.43 |
| 416.9 | A | 87, -20.76 |
| 422.2 | A | 81, -19.47 |
| 431.0 | A | 83, -20.35 |
| 434.6 | A | 88, -21.47 |
| 441.2 | A | 85, -21.11 |
| 444.4 | A | 86, -21.81 |
| 452.5 | A | 86, -22.07 |
| 454.5 | A | 86, -21.91 |
| 458.5 | A | 86, -22.05 |
| 462.9 | A | 85, -22.08 |
| 472.8 | A | 90, -24.24 |
| 477.5 | A | 88, -23.96 |
| 490.2 | A | 86, -23.90 |
| 501.8 | A | 77, -21.70* |
| 504.7 | A | 87, -25.13* |
| 509.7 | A | 78, -22.77 |
| 521.9 | A | 91, -26.60 |
| 529.5 | A | 83, -25.41 |
| 535.8 | A | 92, -28.20 |
| 537.2 | A | 90, -26.97 |
| 540.6 | A | 92, -28.03 |
| 550.7 | A | 90, -28.13 |
| 554.5 | A | 93, -29.44 |
| 565.7 | A | 84, -27.27 |
| 575.8 | A | 87, -28.32 |
| 578.5 | A | 92, -30.29 |
| 586.4 | A | 86, -28.76 |
| 600.5 | A | 92, -31.56 |
| 602.5 | A | 96, -32.84 |
| 616.6 | A | 87, -30.44 |
| 624.7 | A | 90, -32.14 |
| 635.3 | A | 91, -33.06 |
| 637.8 | A | 91, -32.90 |
| 644.2 | A | 91, -33.00 |
| 708.9 | A | 95, -38.55 |

For a small change of mass, or a mode that the element dominates, and unless the mode mixes with a near one of its own symmetry, a shift is close to ω[√(1 − s(1 − m/m′)) − 1], where m and m′ are the two masses and s is the element's share of the kinetic energy. That is exact for a diatomic molecule, and for any mode to first order in the change of mass. For the mode at 709 cm⁻¹ (A) with ¹⁸O that is 708.9 × [√(1 − 0.954 × 0.1111) − 1] = -38.62 cm⁻¹, against -38.55 from the whole matrix. The shifts are harmonic, and leave out the change of volume and the disorder of a mixture of isotopes.

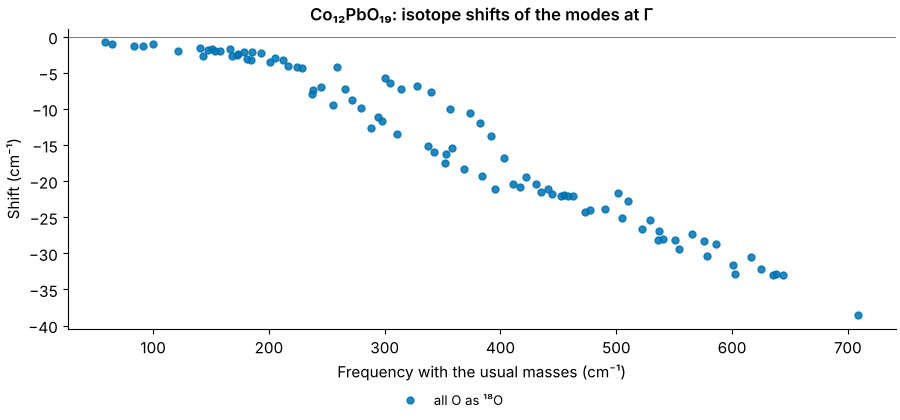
How far each real mode at Γ of polymorph S2 of Co12PbO19 moves when all atoms of one element are given another isotope's mass.
